# Infrared spectrum and reflectivity: Zn3Ag2As2O9, polymorph S1

The nominal charges in Zn3Ag2As2O9 are Zn +2, Ag +1, As +5 and O -2.

## The lines

A vibration absorbs infrared light if it moves charge. Its dipole p is the sum over the atoms of the Born charge times the mass-weighted eigenvector over the root of the mass. The modes are from r²SCAN+rVV10 and the Born charges from r²SCAN, both in our DFT code. A line's strength, averaged over directions, is 974.88 |p|² in km/mol of cells, with p in e/√amu. For the strongest, at 749 cm⁻¹ (A), that is 974.88 × 1.20843 = 1178.1 km/mol, and the cell holds one formula unit.

| cm⁻¹ | µm | Symmetry | Strength (km/mol per formula unit) | Share of all (%) | Share along x, y, z (%) | Kinetic energy and motion |
| --- | --- | --- | --- | --- | --- | --- |
| 45.5 | 219.8 | A | 17.4 | 0.2 | 6 94 0 | Ag 56%, Zn 26% |
| 57.1 | 175.1 | A | 0.215 | 0.0 | 6 39 55 | Ag 96% |
| 72.3 | 138.4 | A | 7.90 | 0.1 | 18 3 79 | Ag 73% |
| 82.8 | 120.7 | A | 19.6 | 0.2 | 29 9 63 | Ag 62% |
| 92.1 | 108.6 | A | 19.3 | 0.2 | 4 93 3 | Ag 44%, Zn 33%, O 15% |
| 100.9 | 99.1 | A | 40.1 | 0.5 | 0 100 0 | Zn 47%, O 25%, As 18% |
| 106.2 | 94.1 | A | 9.67 | 0.1 | 14 85 1 | Ag 52%, Zn 26%, O 21% |
| 124.1 | 80.6 | A | 1.06 | 0.0 | 30 1 69 | Zn 60%, Ag 16% |
| 127.4 | 78.5 | A | 32.0 | 0.4 | 15 77 8 | Zn 49%, O 38% |
| 130.4 | 76.7 | A | 38.3 | 0.5 | 20 24 56 | Zn 51%, Ag 30% |
| 144.7 | 69.1 | A | 21.0 | 0.3 | 52 8 40 | Zn 54%, O 21%, As 15% |
| 147.4 | 67.8 | A | 88.5 | 1.1 | 8 7 85 | O 61%, Zn 21% |
| 149.5 | 66.9 | A | 84.8 | 1.1 | 53 18 29 | Zn 32%, O 27%, As 22% |
| 158.3 | 63.2 | A | 79.4 | 1.0 | 29 7 64 | O 45%, Zn 40% |
| 175.6 | 56.9 | A | 276 | 3.5 | 7 52 40 | O 45%, As 26%, Zn 26% |
| 190.7 | 52.4 | A | 106 | 1.4 | 48 4 48 | Zn 39%, O 34%, As 24% |
| 201.0 | 49.7 | A | 67.0 | 0.9 | 0 92 8 | O 60%, Zn 31% |
| 216.7 | 46.1 | A | 106 | 1.3 | 6 1 94 | O 44%, Zn 29%, As 24% |
| 229.9 | 43.5 | A | 201 | 2.6 | 83 9 7 | O 48%, Zn 27%, As 21% |
| 235.5 | 42.5 | A | 88.0 | 1.1 | 4 7 89 | O 62%, As 23% |
| 243.7 | 41.0 | A | 55.9 | 0.7 | 0 16 84 | O 54%, As 23%, Zn 20% |
| 255.9 | 39.1 | A | 111 | 1.4 | 11 5 84 | O 58%, Zn 32% |
| 263.2 | 38.0 | A | 77.2 | 1.0 | 1 61 38 | O 49%, Zn 42% |
| 291.4 | 34.3 | A | 32.8 | 0.4 | 70 26 4 | O 80%; turns AsO₄ groups |
| 308.9 | 32.4 | A | 64.1 | 0.8 | 79 4 17 | O 84%; bends AsO₄ groups |
| 324.3 | 30.8 | A | 247 | 3.2 | 12 4 83 | O 74%, Zn 16% |
| 363.7 | 27.5 | A | 114 | 1.5 | 9 91 0 | O 79%, As 17%; bends AsO₄ groups |
| 375.0 | 26.7 | A | 161 | 2.1 | 0 96 4 | O 89%; bends AsO₄ groups |
| 376.9 | 26.5 | A | 406 | 5.2 | 35 20 45 | O 75%, As 21%; bends AsO₄ groups |
| 396.7 | 25.2 | A | 79.1 | 1.0 | 79 16 5 | O 84%; bends AsO₄ groups |
| 408.3 | 24.5 | A | 82.9 | 1.1 | 29 32 39 | O 89%; bends AsO₄ groups |
| 425.4 | 23.5 | A | 210 | 2.7 | 37 5 58 | O 88%; bends AsO₄ groups |
| 465.4 | 21.5 | A | 241 | 3.1 | 92 2 6 | O 90%; bends AsO₄ groups |
| 476.5 | 21.0 | A | 274 | 3.5 | 43 43 14 | O 87%; bends AsO₄ groups |
| 504.7 | 19.8 | A | 297 | 3.8 | 7 68 25 | O 86%; bends AsO₄ groups |
| 541.8 | 18.5 | A | 88.7 | 1.1 | 4 88 8 | O 91%; stretches Zn–O |
| 641.6 | 15.6 | A | 560 | 7.2 | 54 23 23 | O 92%; stretches Zn–O |
| 743.5 | 13.5 | A | 600 | 7.7 | 70 16 14 | O 84%, As 16%; stretches As–O out of phase |
| 749.3 | 13.3 | A | 1178 | 15.0 | 15 73 11 | O 81%, As 19%; stretches As–O out of phase |
| 774.2 | 12.9 | A | 273 | 3.5 | 73 8 19 | O 87%; stretches As–O |
| 793.5 | 12.6 | A | 37.3 | 0.5 | 45 0 55 | O 84%, As 16%; stretches As–O out of phase |
| 806.8 | 12.4 | A | 231 | 3.0 | 49 19 32 | O 90%; stretches As–O |
| 811.4 | 12.3 | A | 483 | 6.2 | 5 42 52 | O 83%, As 17%; stretches As–O out of phase |
| 824.3 | 12.1 | A | 206 | 2.6 | 63 5 32 | O 91%; stretches As–O |
| 871.6 | 11.5 | A | 419 | 5.3 | 0 0 100 | O 87%; stretches As–O |

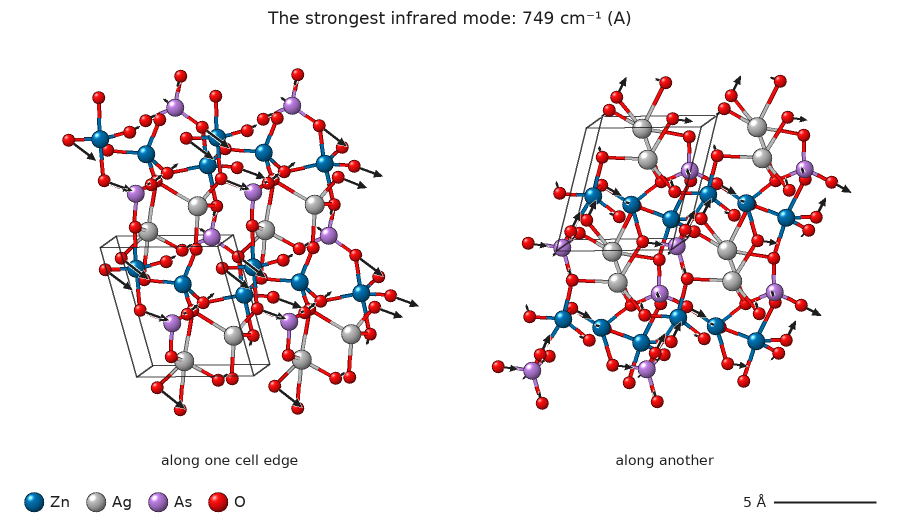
The strongest infrared mode of polymorph S1 of Zn3Ag2As2O9, at 749 cm⁻¹ (A). Its kinetic energy and motion: O 81%, As 19%; stretches As–O out of phase. The arrows give the atoms' displacements, much enlarged and seen along two edges of the cell. Those under 15% of the largest are left out.

## The spectrum

A line's oscillator tensor is S(αβ) = 4π(e²/4πε₀) p(α) p(β)/V, with e²/4πε₀ = 14.400 eV Å and V = 200.50 Å³, times 521.47² to put it in cm⁻². With ε∞, from the permittivity's run, in the last row:

| cm⁻¹ | S xx | yy | zz | yz | xz | xy |
| --- | --- | --- | --- | --- | --- | --- |
| 45.5 | 273 | 4104 | 7 | -170 | -44 | 1059 |
| 57.1 | 3 | 21 | 29 | -25 | -10 | 8 |
| 72.3 | 350 | 60 | 1579 | 307 | -743 | -144 |
| 82.8 | 1404 | 419 | 3103 | 1140 | -2088 | -767 |
| 92.1 | 187 | 4536 | 128 | 763 | -155 | -921 |
| 100.9 | 15 | 10045 | 27 | 519 | -20 | -391 |
| 106.2 | 350 | 2065 | 19 | -197 | -81 | 850 |
| 124.1 | 79 | 4 | 183 | -26 | 120 | -17 |
| 127.4 | 1226 | 6193 | 641 | 1993 | 887 | 2756 |
| 130.4 | 1959 | 2284 | 5404 | 3513 | -3253 | -2115 |
| 144.7 | 2734 | 424 | 2119 | 947 | -2407 | -1076 |
| 147.4 | 1758 | 1539 | 18988 | -5406 | 5778 | -1645 |
| 149.5 | 11279 | 3929 | 6149 | 4915 | -8328 | -6657 |
| 158.3 | 5872 | 1347 | 12760 | -4146 | -8656 | 2812 |
| 175.6 | 5022 | 36378 | 27972 | -31899 | -11852 | 13516 |
| 190.7 | 12828 | 1009 | 12968 | 3617 | -12898 | -3597 |
| 201.0 | 27 | 15569 | 1267 | -4441 | 184 | -646 |
| 216.7 | 1543 | 182 | 24852 | 2125 | 6193 | 530 |
| 229.9 | 42080 | 4769 | 3698 | 4199 | 12475 | 14165 |
| 235.5 | 995 | 1465 | 19693 | 5372 | -4427 | -1208 |
| 243.7 | 13 | 2193 | 11875 | -5103 | 389 | -167 |
| 255.9 | 3122 | 1294 | 23480 | 5513 | 8562 | 2010 |
| 263.2 | 114 | 11935 | 7394 | -9394 | -917 | 1165 |
| 291.4 | 5781 | 2184 | 302 | -812 | 1321 | -3553 |
| 308.9 | 12685 | 707 | 2744 | -1392 | 5900 | -2994 |
| 324.3 | 7639 | 2782 | 51831 | 12009 | -19899 | -4610 |
| 363.7 | 2537 | 26223 | 41 | 1035 | -322 | -8156 |
| 375.0 | 20 | 39085 | 1499 | -7654 | 174 | -891 |
| 376.9 | 35556 | 20464 | 46212 | 30752 | 40536 | 26975 |
| 396.7 | 15685 | 3202 | 1020 | 1807 | -3999 | -7087 |
| 408.3 | 6135 | 6651 | 8076 | -7329 | -7039 | 6388 |
| 425.4 | 19765 | 2583 | 30499 | 8876 | -24552 | -7145 |
| 465.4 | 55874 | 1378 | 3408 | 2167 | 13799 | 8774 |
| 476.5 | 29442 | 29911 | 9502 | 16859 | -16726 | -29675 |
| 504.7 | 5454 | 50555 | 18719 | -30762 | 10104 | -16605 |
| 541.8 | 866 | 19667 | 1787 | -5929 | 1244 | -4127 |
| 641.6 | 76735 | 31770 | 32524 | 32145 | 49957 | 49375 |
| 743.5 | 106245 | 23902 | 20973 | -22390 | 47205 | -50393 |
| 749.3 | 45796 | 217880 | 32889 | -84651 | -38809 | 99890 |
| 774.2 | 49797 | 5731 | 13116 | -8670 | 25556 | -16894 |
| 793.5 | 4199 | 12 | 5185 | -254 | 4666 | -228 |
| 806.8 | 28668 | 11166 | 18432 | 14347 | -22987 | -17892 |
| 811.4 | 6414 | 51391 | 63737 | 57232 | -20219 | -18156 |
| 824.3 | 32801 | 2363 | 16697 | -6281 | 23403 | -8804 |
| 871.6 | 100 | 72 | 105219 | 2744 | 3246 | 85 |
| ε∞ | 3.917 | 3.914 | 3.970 | -0.003 | 0.083 | 0.005 |

Each line is a damped oscillator, which adds S/(ω₀² − ω² − iγω) to ε∞. A harmonic calculation gives no γ, so for drawing and tabulating the curves it is set to 3 cm⁻¹ plus 2% of ω₀, which is a setting and not a result. The peaks' heights rest on that, and their areas don't. With the complex index N = √ε, the reflectivity at normal incidence is |(N − 1)/(N + 1)|² and the absorption coefficient is 4πω Im N, with ω in cm⁻¹. Where a line is strong enough for its longitudinal frequency to lie well above it compared with the damping, the real part of the permittivity along its polarisation is negative over much of the range between the two, so light of that polarisation is strongly reflected there (a reststrahlen band), with a peak reflectivity that depends on the assumed damping. The permittivity has off-diagonal entries, which mix the polarisations, so these curves from its diagonal are approximate.

| cm⁻¹ | ε xx (real, imaginary) | ε yy (real, imaginary) | ε zz (real, imaginary) | Reflectivity along x, y, z (%) | Mean absorption (cm⁻¹) |
| --- | --- | --- | --- | --- | --- |
| 10 | 8.81, 0.01 | 12.36, 0.06 | 11.55, 0.02 | 24.6 31.0 29.7 | 0.540 |
| 20 | 8.88, 0.03 | 12.83, 0.15 | 11.64, 0.04 | 24.7 31.8 29.9 | 2.59 |
| 30 | 9.03, 0.05 | 14.01, 0.41 | 11.82, 0.06 | 25.1 33.5 30.2 | 9.08 |
| 40 | 9.44, 0.22 | 18.67, 2.71 | 12.11, 0.10 | 25.9 39.3 30.6 | 60.8 |
| 50 | 8.59, 0.31 | 3.30, 3.73 | 12.56, 0.17 | 24.1 19.0 31.3 | 208 |
| 60 | 9.27, 0.16 | 9.14, 0.64 | 13.34, 0.38 | 25.5 25.4 32.5 | 46.1 |
| 70 | 10.17, 0.74 | 11.46, 0.61 | 15.90, 2.84 | 27.4 29.6 36.4 | 164 |
| 80 | 10.80, 1.68 | 14.12, 1.34 | 15.15, 3.83 | 28.8 33.7 35.9 | 308 |
| 90 | 8.59, 0.75 | 19.20, 7.36 | 10.22, 1.23 | 24.2 41.5 27.6 | 432 |
| 100 | 9.48, 0.40 | 14.56, 19.58 | 12.35, 0.58 | 26.0 48.4 31.1 | 991 |
| 110 | 9.91, 0.53 | 3.13, 3.20 | 14.16, 0.63 | 26.9 16.8 33.7 | 456 |
| 120 | 11.61, 0.79 | 9.72, 2.09 | 17.00, 1.36 | 29.9 27.1 37.3 | 309 |
| 130 | 11.20, 4.23 | 4.32, 8.27 | 17.84, 9.10 | 31.2 32.8 41.5 | 1769 |
| 140 | 14.36, 2.96 | 8.29, 1.93 | 22.46, 5.71 | 34.6 24.3 43.4 | 774 |
| 150 | 5.88, 15.07 | 7.41, 6.38 | 3.29, 21.78 | 44.2 29.5 52.8 | 4033 |
| 160 | 2.70, 6.17 | 10.03, 3.09 | 2.25, 13.05 | 28.1 28.4 43.8 | 2846 |
| 170 | 7.64, 2.25 | 19.35, 8.58 | 14.61, 8.12 | 23.2 42.2 38.2 | 1696 |
| 180 | 6.75, 2.94 | -8.17, 11.82 | -2.98, 10.44 | 22.3 62.7 49.8 | 4931 |
| 190 | 8.25, 10.12 | 2.11, 3.49 | 4.95, 11.65 | 36.6 18.2 39.4 | 3587 |
| 200 | 4.81, 1.84 | 4.55, 11.08 | 4.37, 3.67 | 15.9 38.6 19.8 | 2645 |
| 210 | 8.49, 1.55 | -0.14, 2.04 | 11.11, 4.95 | 24.4 21.9 31.7 | 1790 |
| 220 | 12.25, 3.95 | 3.09, 1.17 | 0.28, 10.26 | 32.4 9.3 42.1 | 2875 |
| 230 | 4.41, 24.55 | 3.91, 3.55 | 8.11, 7.95 | 54.4 18.9 32.9 | 5113 |
| 240 | -2.55, 3.49 | 3.76, 1.75 | 1.98, 9.50 | 47.8 12.8 37.8 | 4282 |
| 250 | 1.91, 1.54 | 4.66, 1.37 | 3.39, 6.88 | 7.8 14.6 29.7 | 2405 |
| 260 | 2.36, 1.37 | 6.15, 4.07 | -3.38, 8.71 | 7.8 23.4 49.9 | 4066 |
| 270 | 3.93, 0.62 | 1.91, 1.79 | -2.01, 2.41 | 11.2 9.2 46.7 | 2663 |
| 280 | 5.31, 0.72 | 3.77, 0.65 | 1.26, 1.07 | 15.8 10.6 4.7 | 898 |
| 290 | 6.21, 2.57 | 4.69, 1.13 | 3.38, 0.98 | 20.6 14.4 9.8 | 1249 |
| 300 | 6.08, 1.72 | 4.87, 0.55 | 5.38, 1.22 | 19.0 14.3 16.5 | 916 |
| 310 | 4.29, 4.77 | 5.57, 0.66 | 7.44, 2.89 | 23.1 16.6 23.6 | 2195 |
| 320 | 4.91, 2.28 | 6.43, 0.89 | 11.39, 9.67 | 17.1 19.2 37.4 | 2694 |
| 330 | 3.66, 1.51 | 6.38, 0.85 | -4.47, 7.27 | 11.9 19.0 54.0 | 4294 |
| 340 | 5.12, 0.68 | 7.71, 0.83 | -0.05, 1.83 | 15.2 22.3 20.1 | 1809 |
| 350 | 6.38, 0.74 | 9.68, 1.62 | 2.58, 1.17 | 18.9 26.8 7.6 | 1117 |
| 360 | 7.94, 1.55 | 12.57, 6.33 | 4.91, 1.55 | 23.2 34.7 15.6 | 2242 |
| 370 | 9.68, 3.95 | 8.97, 10.11 | 8.13, 4.88 | 28.7 36.8 27.7 | 4577 |
| 380 | 2.39, 7.32 | -3.92, 9.84 | -2.21, 9.22 | 31.9 52.1 46.6 | 10730 |
| 390 | 4.53, 3.11 | -0.41, 2.59 | -0.26, 2.23 | 18.4 26.5 23.9 | 4974 |
| 400 | 3.12, 3.89 | 1.49, 1.94 | 2.08, 1.77 | 19.6 10.3 9.2 | 3734 |
| 410 | 3.82, 2.69 | 1.79, 2.06 | 2.50, 2.84 | 15.8 10.7 14.9 | 3673 |
| 420 | 5.58, 3.02 | 2.69, 1.01 | 4.11, 3.97 | 20.1 7.5 20.5 | 3197 |
| 430 | 2.80, 3.16 | 3.13, 0.81 | -1.24, 4.17 | 16.4 8.5 36.4 | 4938 |
| 440 | 4.62, 1.44 | 4.00, 0.54 | 0.29, 1.15 | 14.6 11.4 12.1 | 2099 |
| 450 | 6.86, 1.99 | 4.89, 0.62 | 1.59, 0.69 | 21.2 14.4 2.9 | 1477 |
| 460 | 9.37, 6.43 | 6.00, 1.10 | 2.58, 0.90 | 31.5 18.1 6.8 | 2887 |
| 470 | 1.06, 8.82 | 7.17, 3.00 | 2.83, 1.47 | 37.8 23.2 9.4 | 5809 |
| 480 | -2.00, 5.39 | 3.29, 4.47 | 1.95, 1.65 | 42.3 21.8 8.4 | 7194 |
| 490 | -0.23, 1.70 | 4.75, 2.31 | 2.73, 0.93 | 22.4 16.8 7.4 | 3651 |
| 500 | 1.32, 1.29 | 6.45, 5.56 | 3.50, 2.12 | 6.1 27.0 13.3 | 4341 |
| 510 | 1.40, 0.96 | -0.30, 4.99 | 1.12, 1.89 | 4.0 32.3 10.8 | 5864 |
| 520 | 2.11, 0.47 | 1.24, 1.61 | 1.76, 0.60 | 3.9 8.5 3.0 | 2204 |
| 530 | 2.68, 0.34 | 2.80, 1.31 | 2.35, 0.36 | 6.0 8.8 4.7 | 1337 |
| 540 | 3.08, 0.36 | 3.00, 2.85 | 2.67, 0.43 | 7.7 15.3 6.1 | 2236 |
| 550 | 3.35, 0.27 | 1.56, 1.38 | 2.78, 0.26 | 8.7 6.6 6.4 | 1528 |
| 560 | 3.69, 0.23 | 2.36, 0.57 | 3.06, 0.18 | 10.0 5.1 7.5 | 688 |
| 570 | 4.01, 0.23 | 2.95, 0.36 | 3.30, 0.15 | 11.2 7.2 8.4 | 488 |
| 580 | 4.34, 0.25 | 3.39, 0.29 | 3.52, 0.15 | 12.4 8.9 9.3 | 434 |
| 590 | 4.69, 0.29 | 3.77, 0.27 | 3.74, 0.17 | 13.6 10.3 10.2 | 445 |
| 600 | 5.12, 0.38 | 4.13, 0.29 | 3.99, 0.20 | 15.1 11.7 11.1 | 515 |
| 610 | 5.68, 0.57 | 4.53, 0.35 | 4.28, 0.28 | 16.8 13.1 12.2 | 685 |
| 620 | 6.50, 1.02 | 5.03, 0.54 | 4.69, 0.47 | 19.4 14.9 13.7 | 1110 |
| 630 | 7.75, 2.54 | 5.70, 1.17 | 5.27, 1.11 | 23.8 17.4 16.1 | 2469 |
| 640 | 5.84, 7.42 | 5.07, 3.20 | 4.51, 3.18 | 30.8 19.6 18.5 | 7321 |
| 650 | 0.83, 3.70 | 3.15, 1.67 | 2.43, 1.60 | 22.4 11.0 9.0 | 5893 |
| 660 | 2.07, 1.37 | 3.85, 0.73 | 3.01, 0.61 | 7.2 11.0 7.7 | 2250 |
| 670 | 3.11, 0.78 | 4.48, 0.51 | 3.49, 0.36 | 8.4 13.0 9.3 | 1223 |
| 680 | 3.86, 0.60 | 5.04, 0.49 | 3.85, 0.28 | 10.9 14.9 10.6 | 947 |
| 690 | 4.53, 0.58 | 5.62, 0.55 | 4.17, 0.27 | 13.2 16.7 11.8 | 923 |
| 700 | 5.22, 0.68 | 6.30, 0.71 | 4.50, 0.30 | 15.5 18.7 13.0 | 1059 |
| 710 | 6.05, 0.93 | 7.21, 1.04 | 4.87, 0.39 | 18.1 21.2 14.3 | 1396 |
| 720 | 7.21, 1.55 | 8.52, 1.74 | 5.35, 0.59 | 21.6 24.6 15.9 | 2141 |
| 730 | 8.87, 3.35 | 10.55, 3.58 | 6.01, 1.13 | 26.7 29.7 18.2 | 4052 |
| 740 | 8.60, 9.01 | 12.34, 9.61 | 6.34, 2.82 | 34.9 38.0 21.3 | 9987 |
| 750 | 0.56, 9.17 | 1.54, 17.40 | 3.92, 3.80 | 39.5 49.9 19.7 | 18143 |
| 760 | 0.30, 4.44 | -4.66, 7.32 | 3.43, 1.94 | 27.8 54.7 12.5 | 14414 |
| 770 | 1.59, 4.54 | -2.21, 3.31 | 4.21, 1.76 | 23.8 45.2 14.1 | 11117 |
| 780 | -0.06, 3.66 | -0.58, 2.05 | 4.31, 1.67 | 26.9 28.0 14.2 | 9551 |
| 790 | 0.94, 2.28 | 0.90, 1.68 | 5.18, 1.88 | 14.1 10.2 16.9 | 6581 |
| 800 | 1.84, 2.60 | 2.09, 2.48 | 5.90, 3.23 | 13.8 13.0 21.2 | 7448 |
| 810 | 1.08, 3.24 | 0.91, 4.34 | 4.00, 5.80 | 19.1 24.9 26.3 | 12362 |
| 820 | 0.74, 2.93 | -0.92, 2.51 | 1.45, 3.92 | 18.9 32.5 21.4 | 12289 |
| 830 | -0.31, 2.13 | -0.35, 1.15 | 1.51, 2.24 | 24.4 25.6 12.1 | 9611 |
| 840 | 0.12, 0.95 | 0.30, 0.62 | 2.50, 1.43 | 14.3 9.1 8.4 | 5367 |
| 850 | 0.69, 0.53 | 0.78, 0.40 | 3.60, 1.57 | 2.8 1.5 11.9 | 3296 |
| 860 | 1.10, 0.35 | 1.13, 0.29 | 4.63, 2.92 | 0.7 0.5 18.0 | 3419 |
| 870 | 1.40, 0.26 | 1.40, 0.23 | 2.83, 6.00 | 1.0 0.9 27.4 | 5770 |
| 880 | 1.62, 0.20 | 1.61, 0.18 | -0.74, 3.67 | 1.6 1.5 31.9 | 6063 |
| 890 | 1.81, 0.16 | 1.79, 0.15 | -0.18, 1.52 | 2.3 2.1 21.2 | 3864 |
| 900 | 1.97, 0.13 | 1.94, 0.12 | 0.57, 0.78 | 2.9 2.7 5.7 | 2015 |
| 910 | 2.10, 0.11 | 2.07, 0.11 | 1.10, 0.48 | 3.4 3.2 1.3 | 1134 |
| 920 | 2.21, 0.09 | 2.18, 0.09 | 1.46, 0.33 | 3.9 3.7 1.3 | 758 |
| 930 | 2.31, 0.08 | 2.27, 0.08 | 1.73, 0.24 | 4.3 4.1 2.0 | 562 |
| 940 | 2.40, 0.07 | 2.36, 0.07 | 1.94, 0.18 | 4.6 4.5 2.8 | 444 |
| 950 | 2.48, 0.06 | 2.44, 0.06 | 2.10, 0.15 | 5.0 4.8 3.4 | 365 |
| 960 | 2.55, 0.06 | 2.51, 0.06 | 2.24, 0.12 | 5.3 5.1 4.0 | 308 |
| 970 | 2.61, 0.05 | 2.57, 0.05 | 2.36, 0.10 | 5.5 5.4 4.5 | 266 |
| 980 | 2.67, 0.05 | 2.63, 0.05 | 2.46, 0.09 | 5.8 5.6 4.9 | 233 |
| 990 | 2.72, 0.04 | 2.68, 0.04 | 2.54, 0.08 | 6.0 5.9 5.3 | 207 |
| 1000 | 2.77, 0.04 | 2.73, 0.04 | 2.62, 0.07 | 6.2 6.1 5.6 | 186 |
| 1010 | 2.81, 0.04 | 2.78, 0.04 | 2.69, 0.06 | 6.4 6.3 5.9 | 168 |
| 1020 | 2.86, 0.03 | 2.82, 0.03 | 2.75, 0.05 | 6.6 6.4 6.1 | 153 |
| 1030 | 2.89, 0.03 | 2.86, 0.03 | 2.80, 0.05 | 6.7 6.6 6.4 | 141 |
| 1040 | 2.93, 0.03 | 2.90, 0.03 | 2.85, 0.04 | 6.9 6.8 6.6 | 130 |

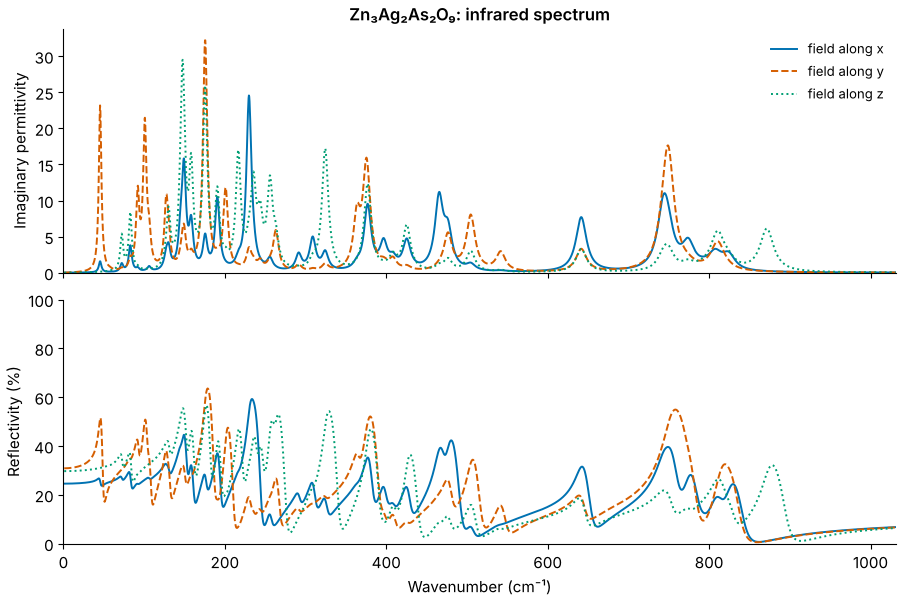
The imaginary permittivity (top) and the reflectivity at normal incidence (bottom) of polymorph S1 of Zn3Ag2As2O9, for light polarised along each Cartesian axis. Each line has an assumed width of 3 cm⁻¹ plus 2% of its frequency.

Without damping, the widest bands of negative permittivity are 825–843 cm⁻¹ along x; 750–772 cm⁻¹ along y; 872–896 cm⁻¹ along z.

## Error bars

The whole strength is 7832 ± 9 km/mol per formula unit. Worked out again, it changes by 8.4 with the Born charges raised by the program's estimate of their error. With the field's response in HSE06 instead it is 7804 km/mol per formula unit, which the error bar leaves out.

The error bars are numerical, and rounded up. They leave out the functional's own error, which is usually the larger, and all effects of temperature.

## Limits

Widths are assumed. Overtones, combinations, free carriers and the shifts that a powder's grains cause are left out.
